# The electronic properties of each polymorph of Li2Pb3XeO9

The nominal charges in Li2Pb3XeO9 are Li +1, Pb +4, Xe +4 and O -2. A search with a learned interatomic potential found its low states, of which a few were chosen to stand for the rest. The states were relaxed in DFT (VASP 6.6.1, r²SCAN+rVV10, PAW, a cutoff of 600 eV, no spin-orbit coupling and no U), keeping their symmetry. They were picked by the potential's energies, as the lowest states of the close polymorphs and of some unlike ones, so some low states are left out. The relaxations used a coarser k-mesh than the final energies and bands. Spins started parallel, so other magnetic orders weren't tried here. A structure is given by its space group, its conventional cell in Å and degrees, and one atom of each site, with its Wyckoff position and fractional coordinates. Wave vectors and meshes refer to the primitive cell that was calculated, which isn't always the one printed. An atom's neighbours are those within 1.2 times the distance of its nearest, with each distance scaled by the two atoms' covalent radii, and any within the sum of those radii.

The states, with their space group (at a looser tolerance than in the listed structures), their energy in meV per atom above the lowest in DFT and in the learned potential, their volume in Å³/atom, and their r²SCAN+rVV10 gap in eV:
S74 (an ordered state), P1: 0.0, +1.9, 18.33, 0.15, spin-polarised
S47 (an ordered state), P1: +0.1, +1.1, 18.27, 0.12, not fully relaxed, spin-polarised
S98 (an ordered state), P1: +3.7, +2.7, 18.74, 0.48, not fully relaxed, spin-polarised
S2 (an ordered state), P1: +5.7, 0.0, 18.01, 1.05, spin-polarised
S4 (an ordered state), P1: +5.9, +0.2, 17.92, 1.05, spin-polarised
S7 (an ordered state), P1: +6.1, +0.4, 18.10, 1.02, spin-polarised
S1 (an ordered state), P1: +6.1, 0.0, 18.08, 1.07, spin-polarised
S5 (an ordered state), P1: +6.1, +0.2, 17.96, 1.03, spin-polarised
S3 (an ordered state), P1: +6.5, +0.1, 18.03, 1.03, spin-polarised
S8 (an ordered state), P1: +6.8, +0.4, 18.21, 1.07, spin-polarised
S6 (an ordered state), P1: +7.1, +0.2, 18.17, 1.08, spin-polarised
S410 (an ordered state), P1: +9.9, +19.7, 18.60, 0.88, spin-polarised
S198 (an ordered state), P1: +14.8, +9.9, 16.52, 1.47, spin-polarised
S667 (an ordered state), P1: +18.4, +27.2, 19.13, 0.59, spin-polarised
DFT failed for 1 more state: 1 ran out of time.

The polymorphs in DFT, with the static energy of the lowest state calculated for each, in meV per atom above the lowest of all and then against the competing mixture:
S74: 0.0, +91.3
S47: +0.1, +91.4
S98: +3.7, +95.0
S2: +5.7, +97.0
S4: +5.9, +97.2
S7: +6.1, +97.4
S1: +6.1, +97.4
S5: +6.1, +97.4
S3: +6.5, +97.8
S8: +6.8, +98.1
S6: +7.1, +98.4
S410: +9.9, +101.2
S198: +14.8, +106.0
S667: +18.4, +109.7
Of the potential's leading polymorphs, S39, S57 and S21 have no DFT result.
In static DFT Li2Pb3XeO9 lies 91.3 meV/atom above Xe, Li2PbO3, PbO2 and O2, which are DFT's lowest mixture of the solids that the potential put in a mixture at any temperature. With the potential's free energies shifted by DFT, the lowest polymorph with DFT and its free energy above the products in meV per atom are S74 at +91.4 at 100 K, S74 at +109.9 at 300 K, S667 at +133.1 at 450 K, S667 at +152.0 at 600 K and S667 at +198.8 at 900 K. On that basis, at 100 K Li2Pb3XeO9 is unstable, and would split into Li2PbO3, PbO2, Xe and O2 gas; at 300, 450 and 600 K it is unstable, and would split into Li2PbO3, Pb2O3, O2 gas and Xe gas; at 900 K it is unstable, and would split into Li2PbO3, PbO, O2 gas and Xe gas.

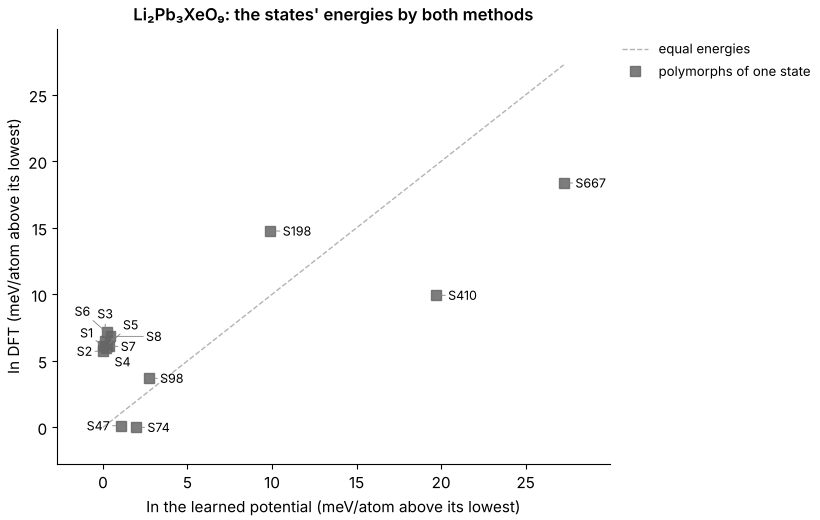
The static energies of the 14 states calculated in r²SCAN+rVV10 against the learned potential's, by polymorph. DFT puts S74 lowest, and the potential's lowest of these, S1, 6.1 meV/atom above it. After a common shift the two differ by 5.5 meV/atom, as a root mean square.

## Each polymorph's properties

The polymorphs' properties are for static structures, with no thermal expansion and no shift of the gap by vibrations.

Polymorph S74, which is taken as one ordered structure:
volume: 18.33 Å³/atom
r²SCAN+rVV10 gap: 0.147 eV
r²SCAN+rVV10 direct gap: 0.157 eV
net moment: 0.200 μB/atom
mean inverse hole mass: 0.28 per electron mass
mean inverse electron mass: 0.30 per electron mass

Polymorph S47, which is taken as one ordered structure:
volume: 18.27 Å³/atom
r²SCAN+rVV10 gap: 0.118 eV
r²SCAN+rVV10 direct gap: 0.123 eV
net moment: 0.200 μB/atom
mean inverse hole mass: 0.24 per electron mass
mean inverse electron mass: 0.28 per electron mass

Polymorph S98, which is taken as one ordered structure:
volume: 18.74 Å³/atom
r²SCAN+rVV10 gap: 0.484 eV
r²SCAN+rVV10 direct gap: 0.509 eV
net moment: 0.200 μB/atom
mean inverse hole mass: 0.14 per electron mass
mean inverse electron mass: 0.21 per electron mass

Polymorph S2, which is taken as one ordered structure:
volume: 18.01 Å³/atom
r²SCAN+rVV10 gap: 1.046 eV
r²SCAN+rVV10 direct gap: 1.070 eV
net moment: 0.167 μB/atom
mean inverse hole mass: 0.11 per electron mass
mean inverse electron mass: 1.46 per electron mass

Polymorph S4, which is taken as one ordered structure:
volume: 17.92 Å³/atom
r²SCAN+rVV10 gap: 1.045 eV
r²SCAN+rVV10 direct gap: 1.069 eV
net moment: 0.167 μB/atom
mean inverse hole mass: 0.12 per electron mass
mean inverse electron mass: 1.45 per electron mass

Polymorph S7, which is taken as one ordered structure:
volume: 18.10 Å³/atom
r²SCAN+rVV10 gap: 1.022 eV
r²SCAN+rVV10 direct gap: 1.046 eV
net moment: 0.167 μB/atom
mean inverse hole mass: 0.10 per electron mass
mean inverse electron mass: 0.61 per electron mass

Polymorph S1, which is taken as one ordered structure:
volume: 18.08 Å³/atom
r²SCAN+rVV10 gap: 1.072 eV
r²SCAN+rVV10 direct gap: 1.097 eV
net moment: 0.167 μB/atom
mean inverse hole mass: 0.08 per electron mass
mean inverse electron mass: 1.34 per electron mass

Polymorph S5, which is taken as one ordered structure:
volume: 17.96 Å³/atom
r²SCAN+rVV10 gap: 1.034 eV
r²SCAN+rVV10 direct gap: 1.059 eV
net moment: 0.167 μB/atom
mean inverse hole mass: 0.11 per electron mass
mean inverse electron mass: 1.46 per electron mass

Polymorph S3, which is taken as one ordered structure:
volume: 18.03 Å³/atom
r²SCAN+rVV10 gap: 1.028 eV
r²SCAN+rVV10 direct gap: 1.048 eV
net moment: 0.167 μB/atom
mean inverse hole mass: 0.09 per electron mass
mean inverse electron mass: 0.07 per electron mass

Polymorph S8, which is taken as one ordered structure:
volume: 18.21 Å³/atom
r²SCAN+rVV10 gap: 1.072 eV
r²SCAN+rVV10 direct gap: 1.093 eV
net moment: 0.167 μB/atom
mean inverse hole mass: 0.08 per electron mass
mean inverse electron mass: 1.25 per electron mass

Polymorph S6, which is taken as one ordered structure:
volume: 18.17 Å³/atom
r²SCAN+rVV10 gap: 1.076 eV
r²SCAN+rVV10 direct gap: 1.097 eV
net moment: 0.167 μB/atom
mean inverse hole mass: 0.08 per electron mass
mean inverse electron mass: 1.24 per electron mass

Polymorph S410, which is taken as one ordered structure:
volume: 18.60 Å³/atom
r²SCAN+rVV10 gap: 0.877 eV
r²SCAN+rVV10 direct gap: 0.898 eV
net moment: 0.267 μB/atom
mean inverse hole mass: 0.26 per electron mass
mean inverse electron mass: 0.09 per electron mass

Polymorph S198, which is taken as one ordered structure:
volume: 16.52 Å³/atom
r²SCAN+rVV10 gap: 1.468 eV
r²SCAN+rVV10 direct gap: 1.503 eV
net moment: 0.133 μB/atom
mean inverse hole mass: 0.09 per electron mass
mean inverse electron mass: 0.11 per electron mass

Polymorph S667, which is taken as one ordered structure:
volume: 19.13 Å³/atom
r²SCAN+rVV10 gap: 0.586 eV
r²SCAN+rVV10 direct gap: 0.596 eV
net moment: 0.267 μB/atom
mean inverse hole mass: 0.20 per electron mass
mean inverse electron mass: 0.14 per electron mass

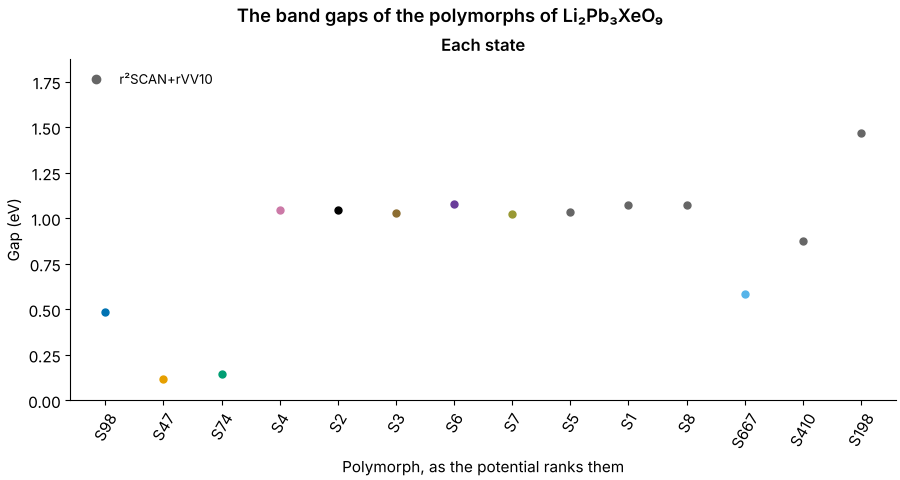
The gaps of each polymorph's states that have DFT; in r²SCAN+rVV10 S98 has 0.48 eV.

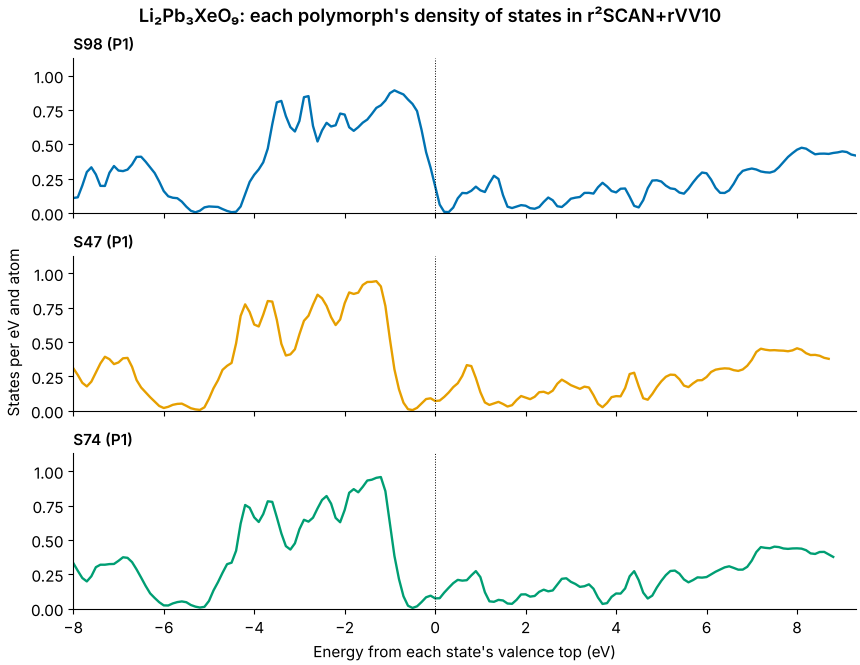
The density of states of S98, S47 and S74, the lowest 3 polymorphs in the potential at 300 K that have DFT. Each state's valence top is put at 0, and each is smeared by 0.1 eV.
